# Polymorphs under pressure: KGdAl8O14, polymorph F1

DFT here is VASP in r²SCAN+rVV10.

The nominal charges in KGdAl8O14 are K +1, Gd +3, Al +3 and O -2.

## The polymorphs of KGdAl8O14 under pressure

Pressure favours the denser polymorph, since its free energy rises at a rate equal to its volume. All are counted from F1, which has the lowest free energy at 300 K among those calculated in DFT, though it need not have the lowest static energy. To first order, one that lies ΔF above it and differs in volume by ΔV overtakes it at P = −ΔF/ΔV, where one GPa times one Å³ is 6.2415 meV. The static energy ΔE gives a second estimate, without vibrations or the orderings' entropy.

No new runs are needed for this. A static energy is that of the polymorph's lowest state, as it was relaxed for the ranking in r²SCAN+rVV10 without a U and with spins started parallel, with no spin–orbit coupling, and a volume is the mean over its states by their shares at 300 K. The free energies are those of the polymorphs' ranking, which adds the learned potential's harmonic vibrations and the orderings' entropy to DFT's energies. A relaxation settles a volume only roughly, so a ΔV within a chosen 0.5%, here 0.055 Å³/atom, is taken to leave the crossing unresolved.

| polymorph | volume (Å³/atom) | ΔV (Å³/atom) | ΔF at 300 K (meV/atom) | static ΔE (meV/atom) | crossing at 300 K (GPa) | static crossing (GPa) |
| --- | --- | --- | --- | --- | --- | --- |
| F1 | 10.972 | 0.000 | 0.00 | 0.00 | — | — |
| S16 | 9.647 | -1.325 | +3.83 | +1.58 | 0.46 | 0.19 |
| S8 | 10.994 | +0.022 | +4.91 | +6.37 | unresolved | unresolved |
| F2 | 10.991 | +0.019 | +6.78 | +7.11 | unresolved | unresolved |
| S13 | 11.148 | +0.176 | +8.85 | +10.39 | none | none |
| F3 | 11.192 | +0.220 | +12.37 | +12.32 | none | none |
| S7 | 12.771 | +1.799 | +17.05 | +19.48 | none | none |
| S34 | 12.251 | +1.279 | +22.77 | +26.17 | none | none |

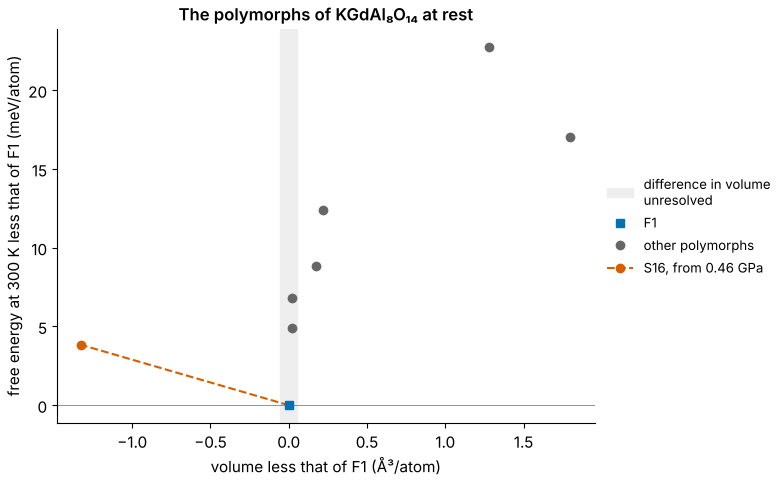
Each polymorph's free energy at 300 K against its static volume, both counted from those of F1. Pressure favours the points to the left. A dashed line leads to each polymorph that takes over, and its steepness is proportional to the pressure at which it does.

First order neglects that two polymorphs may compress differently, so it holds only at a pressure that is small beside the bulk modulus. That of F1 is 170.1 GPa, and the order is followed to a fifth of it, 34.0 GPa. At 300 K, S16 takes over from F1 at 3.83/(1.325 × 6.2415) = 0.46 GPa. Moving their difference in volume by 0.055 either way makes that 0.44 to 0.48 GPa, and each meV per atom of error in their free energies moves it by 0.12 GPa.

### How far to trust it

The thermal terms are the learned potential's and harmonic, which is poor for a polymorph with soft modes, and nothing here measures their error. The volumes are static ones at rest, so thermal expansion is left out. Only polymorphs that were calculated in DFT are compared, so a denser one that is high at rest would be missed, and so would decomposition into other compounds. The first-order comparison has no U, whose effect on that order wasn't calculated.
